# Thermoelectric transport: MnAsTe4F, polymorph S1

The bands are VASP's, in r²SCAN, with a Hubbard U where the polymorph has one.

The nominal charges in MnAsTe4F are Mn +4, As +5, Te -2 and F -1.

## Thermoelectric transport in MnAsTe4F (S1)

The values are those of state S1, which stands for the polymorph. The bands, and any rates of scattering, are those of the calculation of the carriers.

### From the bands alone

The Seebeck coefficient S is the mean entropy that a carrier takes with it, over its charge. It depends on how the time between collisions changes with energy, and not on its size, so with few carriers, all of one kind, the bands nearly settle it. Rigid bands are filled to each doping. Two simple models show how much it hangs on the scattering: one time for all carriers, and a rate in proportion to the density of states, as sound waves give. σ/τ is the conductivity for each second of that one time. A mean S is tr(σS)/tr σ, in which each direction counts by its conductivity, so off-diagonal terms can put it outside the three entries shown. The second model's rate can turn the sign of S, which is that model's doing and no prediction. Where heat excites about as many carriers as the doping gives, electrons and holes cancel in S, which then hangs on the gap and on the ratio of their times.

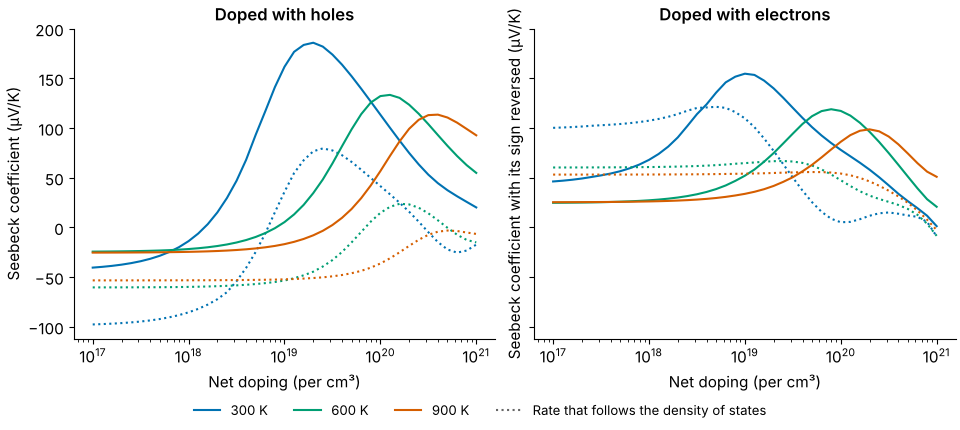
The Seebeck coefficient of MnAsTe4F (S1) from its bands alone, for grains side by side. Solid lines give every carrier the same time between collisions, and dotted ones a rate of scattering in proportion to the density of states.

With holes, BoltzTraP2's sums give the following, with S in μV/K:

| T (K) | Net doping per cm³ | Fermi level into the band (eV) | S xx | S yy | S zz | Mean S | Mean S in the second model | σ/τ (S/(m s)) |
| --- | --- | --- | --- | --- | --- | --- | --- | --- |
| 300 | 10¹⁷ | −0.039 | +194 | −59 | −2 | −40 | −98 | 8.40×10¹⁷ |
| 300 | 3×10¹⁷ | −0.038 | +198 | −52 | +3 | −34 | −95 | 8.38×10¹⁷ |
| 300 | 10¹⁸ | −0.035 | +211 | −27 | +18 | −14 | −85 | 8.31×10¹⁷ |
| 300 | 3×10¹⁸ | −0.028 | +238 | +42 | +60 | +43 | −57 | 8.28×10¹⁷ |
| 300 | 10¹⁹ | −0.007 | +260 | +188 | +150 | +162 | +36 | 1.10×10¹⁸ |
| 300 | 3×10¹⁹ | +0.025 | +217 | +213 | +153 | +176 | +78 | 2.40×10¹⁸ |
| 300 | 10²⁰ | +0.074 | +149 | +144 | +87 | +114 | +42 | 6.58×10¹⁸ |
| 300 | 3×10²⁰ | +0.137 | +101 | +72 | +20 | +55 | −2 | 1.39×10¹⁹ |
| 300 | 10²¹ | +0.236 | +44 | +24 | −24 | +20 | −17 | 2.23×10¹⁹ |
| 600 | 10¹⁷ | −0.051 | +177 | −68 | +4 | −24 | −60 | 3.42×10¹⁸ |
| 600 | 3×10¹⁷ | −0.050 | +178 | −68 | +4 | −24 | −60 | 3.42×10¹⁸ |
| 600 | 10¹⁸ | −0.050 | +180 | −65 | +6 | −22 | −60 | 3.41×10¹⁸ |
| 600 | 3×10¹⁸ | −0.047 | +185 | −58 | +9 | −16 | −58 | 3.41×10¹⁸ |
| 600 | 10¹⁹ | −0.040 | +201 | −31 | +22 | +5 | −53 | 3.38×10¹⁸ |
| 600 | 3×10¹⁹ | −0.020 | +228 | +42 | +55 | +61 | −34 | 3.52×10¹⁸ |
| 600 | 10²⁰ | +0.032 | +223 | +147 | +96 | +132 | +15 | 5.30×10¹⁸ |
| 600 | 3×10²⁰ | +0.106 | +164 | +124 | +59 | +106 | +16 | 1.08×10¹⁹ |
| 600 | 10²¹ | +0.222 | +92 | +59 | +7 | +55 | −15 | 2.05×10¹⁹ |
| 900 | 10¹⁷ | −0.065 | +175 | −73 | 0 | −25 | −53 | 6.47×10¹⁸ |
| 900 | 3×10¹⁷ | −0.065 | +175 | −73 | 0 | −25 | −53 | 6.47×10¹⁸ |
| 900 | 10¹⁸ | −0.065 | +176 | −72 | 0 | −25 | −53 | 6.47×10¹⁸ |
| 900 | 3×10¹⁸ | −0.064 | +177 | −71 | +1 | −23 | −53 | 6.46×10¹⁸ |
| 900 | 10¹⁹ | −0.060 | +183 | −64 | +4 | −17 | −52 | 6.42×10¹⁸ |
| 900 | 3×10¹⁹ | −0.048 | +197 | −43 | +14 | +1 | −49 | 6.37×10¹⁸ |
| 900 | 10²⁰ | −0.011 | +220 | +28 | +42 | +57 | −36 | 6.68×10¹⁸ |
| 900 | 3×10²⁰ | +0.065 | +203 | +113 | +66 | +112 | −8 | 9.55×10¹⁸ |
| 900 | 10²¹ | +0.197 | +139 | +97 | +43 | +93 | −6 | 1.89×10¹⁹ |

With four different tenths of the k-points left out of the fit, the mean S at 300 K and 10¹⁹ holes per cm³ is +162.8, +162.1, +163.4 and +163.1.

With electrons, BoltzTraP2's sums give the following, with S in μV/K:

| T (K) | Net doping per cm³ | Fermi level into the band (eV) | S xx | S yy | S zz | Mean S | Mean S in the second model | σ/τ (S/(m s)) |
| --- | --- | --- | --- | --- | --- | --- | --- | --- |
| 300 | 10¹⁷ | −0.024 | +190 | −66 | −6 | −46 | −100 | 8.42×10¹⁷ |
| 300 | 3×10¹⁷ | −0.024 | +185 | −73 | −10 | −52 | −103 | 8.46×10¹⁷ |
| 300 | 10¹⁸ | −0.021 | +169 | −92 | −22 | −68 | −108 | 8.76×10¹⁷ |
| 300 | 3×10¹⁸ | −0.014 | +112 | −145 | −55 | −112 | −120 | 9.67×10¹⁷ |
| 300 | 10¹⁹ | +0.009 | −73 | −199 | −95 | −155 | −110 | 1.55×10¹⁸ |
| 300 | 3×10¹⁹ | +0.047 | −182 | −172 | −68 | −123 | −53 | 3.37×10¹⁸ |
| 300 | 10²⁰ | +0.107 | −150 | −117 | −21 | −78 | −5 | 7.58×10¹⁸ |
| 300 | 3×10²⁰ | +0.190 | −76 | −59 | −20 | −44 | −15 | 1.54×10¹⁹ |
| 300 | 10²¹ | +0.378 | +27 | −6 | +31 | −1 | +9 | 2.65×10¹⁹ |
| 600 | 10¹⁷ | −0.013 | +177 | −69 | +4 | −25 | −60 | 3.43×10¹⁸ |
| 600 | 3×10¹⁷ | −0.013 | +176 | −70 | +3 | −25 | −60 | 3.43×10¹⁸ |
| 600 | 10¹⁸ | −0.012 | +174 | −72 | +2 | −27 | −61 | 3.44×10¹⁸ |
| 600 | 3×10¹⁸ | −0.010 | +168 | −79 | −1 | −33 | −62 | 3.46×10¹⁸ |
| 600 | 10¹⁹ | −0.002 | +145 | −101 | −13 | −52 | −65 | 3.56×10¹⁸ |
| 600 | 3×10¹⁹ | +0.019 | +66 | −145 | −37 | −92 | −67 | 4.05×10¹⁸ |
| 600 | 10²⁰ | +0.079 | −112 | −159 | −56 | −117 | −48 | 6.80×10¹⁸ |
| 600 | 3×10²⁰ | +0.176 | −101 | −99 | −30 | −78 | −26 | 1.40×10¹⁹ |
| 600 | 10²¹ | +0.371 | +5 | −25 | +12 | −21 | +8 | 2.53×10¹⁹ |
| 900 | 10¹⁷ | +0.002 | +175 | −73 | 0 | −25 | −53 | 6.48×10¹⁸ |
| 900 | 3×10¹⁷ | +0.002 | +174 | −74 | 0 | −26 | −53 | 6.48×10¹⁸ |
| 900 | 10¹⁸ | +0.002 | +174 | −74 | −1 | −26 | −53 | 6.48×10¹⁸ |
| 900 | 3×10¹⁸ | +0.003 | +172 | −76 | −1 | −28 | −54 | 6.49×10¹⁸ |
| 900 | 10¹⁹ | +0.007 | +165 | −83 | −5 | −34 | −54 | 6.54×10¹⁸ |
| 900 | 3×10¹⁹ | +0.019 | +144 | −98 | −13 | −49 | −55 | 6.74×10¹⁸ |
| 900 | 10²⁰ | +0.060 | +58 | −130 | −32 | −86 | −54 | 7.94×10¹⁸ |
| 900 | 3×10²⁰ | +0.155 | −66 | −117 | −36 | −93 | −38 | 1.29×10¹⁹ |
| 900 | 10²¹ | +0.354 | −32 | −52 | −25 | −51 | +3 | 2.47×10¹⁹ |

With four different tenths of the k-points left out of the fit, the mean S at 300 K and 10¹⁹ electrons per cm³ is −156.4, −155.9, −156.4 and −155.6.

### Limits

The error bar on a Seebeck coefficient from the bands alone is its largest change when a tenth of the k-points is left out of the fit. That covers the sampling alone, and not the functional or the model. Along (0.98, 0.00, 0.22) the electrons' mass is over 3, so their motion that way would be by hopping, and band transport's values along it aren't to be believed. Heat excites so many carriers across this gap that a net doping of 10¹⁷ means 3.7×10¹⁸ holes or 3.7×10¹⁸ electrons per cm³ at 300 K, and the masses are for those. U − J is 1.9 eV on Mn d, as fixed by matching HSE06's moment in this compound. In the run that relaxed it, with no Hubbard term, the cell was a metal. The moments were started opposed, as in the lowest of the calculated orders that fit this cell, with a net 0 μB, and the cell ended with 0.0. That state is kept at every temperature. Any open shell's filling is the one in which the run settled, and wasn't compared with others. No power factor is given. Moments that heat has disordered would scatter the carriers and change their bands, which this calculation leaves out. The bands are taken as rigid, and as they are at 0 K. Whether the crystal can be doped so far, or survives these temperatures, isn't decided here.
